# Polymorphs under pressure: Se4Si3Cl4, polymorph S1

DFT here is VASP in r²SCAN+rVV10.

The nominal charges in Se4Si3Cl4 are Se +4, Si -4 and Cl -1.

## The polymorphs of Se4Si3Cl4 under pressure

Pressure favours the denser polymorph, since its free energy rises at a rate equal to its volume. All are counted from S1, which has the lowest free energy at 300 K among those calculated in DFT, though it need not have the lowest static energy. To first order, one that lies ΔF above it and differs in volume by ΔV overtakes it at P = −ΔF/ΔV, where one GPa times one Å³ is 6.2415 meV. The static energy ΔE gives a second estimate, without vibrations or the orderings' entropy.

No new runs are needed for this. A static energy is that of the polymorph's lowest state, as it was relaxed for the ranking in r²SCAN+rVV10, with no spin–orbit coupling, and a volume is the mean over its states by their shares at 300 K. The free energies are those of the polymorphs' ranking, which adds the learned potential's harmonic vibrations and the orderings' entropy to DFT's energies. A relaxation settles a volume only roughly, so a ΔV within a chosen 0.5%, here 0.139 Å³/atom, is taken to leave the crossing unresolved.

| polymorph | volume (Å³/atom) | ΔV (Å³/atom) | ΔF at 300 K (meV/atom) | static ΔE (meV/atom) | crossing at 300 K (GPa) | static crossing (GPa) |
| --- | --- | --- | --- | --- | --- | --- |
| S1 | 27.718 | 0.000 | 0.00 | 0.00 | — | — |
| S2 | 27.830 | +0.112 | +0.52 | +0.71 | unresolved | unresolved |
| S6 | 27.879 | +0.161 | +0.62 | +1.32 | none | none |
| S5 | 27.779 | +0.061 | +0.62 | +1.15 | unresolved | unresolved |
| S4 | 27.864 | +0.146 | +0.97 | +1.03 | none | none |
| S8 | 28.035 | +0.317 | +2.75 | +2.77 | none | none |
| S9 | 28.109 | +0.391 | +2.80 | +3.19 | none | none |
| S16 | 28.037 | +0.319 | +2.96 | +2.63 | none | none |
| S37 | 28.835 | +1.117 | +5.28 | +10.36 | none | none |
| S42 | 28.660 | +0.942 | +6.12 | +11.42 | none | none |
| S43 | 28.974 | +1.256 | +6.28 | +11.44 | none | none |
| S48 | 28.997 | +1.279 | +6.37 | +12.29 | none | none |
| S39 | 27.918 | +0.200 | +7.71 | +9.46 | none | none |

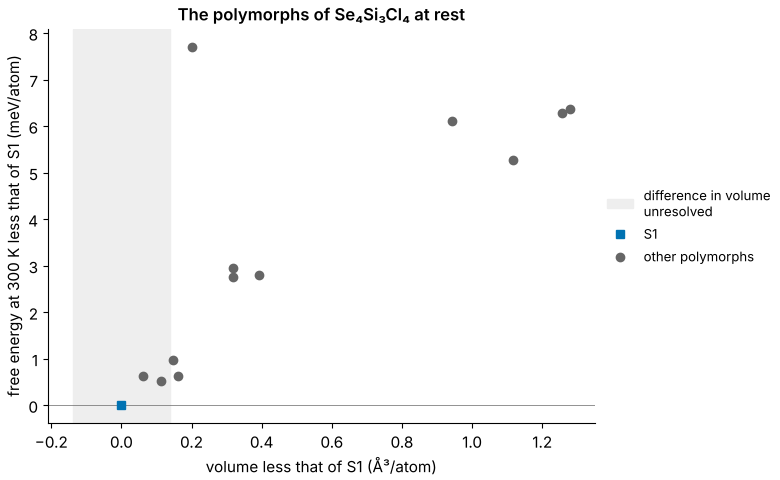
Each polymorph's free energy at 300 K against its static volume, both counted from those of S1. Pressure favours the points to the left.

First order neglects that two polymorphs may compress differently, so it holds only at a pressure that is small beside the bulk modulus. That of S1 is 11.2 GPa, and the order is followed to a fifth of it, 2.2 GPa. No polymorph that is more than 0.5% denser overtakes S1 at 300 K up to 2.2 GPa. Allowing for a volume that is up to 0.139 Å³/atom smaller than calculated, S5 might overtake S1 below 2.2 GPa.

### How far to trust it

The thermal terms are the learned potential's and harmonic, which is poor for a polymorph with soft modes, and nothing here measures their error. The volumes are static ones at rest, so thermal expansion is left out. Only polymorphs that were calculated in DFT are compared, so a denser one that is high at rest would be missed, and so would decomposition into other compounds.
